# Phonon polaritons: RbXeF3, polymorph S2

The nominal charges in RbXeF3 are Rb +1, Xe +2 and F -1.

The modes are from r²SCAN+rVV10, and the response to a field from r²SCAN, in our DFT code.

Light and a polar vibration of the same frequency mix into a phonon polariton. Its wave vector is k = 2πν√ε(ν), where ε(ν) is ε∞ plus each mode's S/(ν₀² − ν²). The strengths S follow from the Born charges and the modes, and are printed in the log of the infrared spectrum.

With ε∞ of 2.215, 3.053 and 2.326 along x, y and z, and without damping, these give the following. A dash marks a negative permittivity, at which no wave travels.

| cm⁻¹ | ε xx | ε yy | ε zz | k/2π along x, y, z's fields (cm⁻¹) |
| --- | --- | --- | --- | --- |
| 10.4 | 4.17 | 6.94 | 5.29 | 21 27 24 |
| 20.4 | 4.20 | 7.04 | 5.35 | 42 54 47 |
| 30.4 | 4.18 | 8.36 | 5.46 | 62 88 71 |
| 40.4 | 4.28 | 7.02 | 5.67 | 84 107 96 |
| 50.4 | 4.37 | 7.36 | 6.78 | 105 137 131 |
| 60.4 | 4.35 | 8.14 | 6.34 | 126 172 152 |
| 70.4 | 4.58 | 7.38 | 1.52 | 151 191 87 |
| 80.4 | 5.20 | 8.58 | 5.43 | 183 235 187 |
| 90.4 | 4.49 | 11.76 | 6.49 | 192 310 230 |
| 100.4 | 4.85 | 3.56 | -10.19 | 221 189 – |
| 110.4 | 5.17 | 13.07 | 5.88 | 251 399 268 |
| 120.4 | 5.58 | 4.08 | 7.13 | 284 243 322 |
| 130.4 | 6.15 | 7.22 | 8.61 | 323 350 383 |
| 140.4 | 7.04 | 10.32 | 11.13 | 373 451 468 |
| 150.4 | 8.62 | 23.29 | 17.15 | 442 726 623 |
| 160.4 | 12.35 | -11.06 | 53.43 | 564 – 1172 |
| 170.4 | 36.51 | 0.12 | -30.06 | 1030 58 – |
| 180.4 | -9.90 | 3.19 | -9.53 | – 322 – |
| 190.4 | 3.40 | 6.66 | -4.75 | 351 491 – |
| 200.4 | -111.60 | -27.22 | -2.60 | – – – |
| 210.4 | -6.43 | -0.27 | -1.37 | – – – |
| 220.4 | -3.00 | 1.67 | -0.53 | – 284 – |
| 230.4 | -1.47 | 2.50 | 0.26 | – 364 118 |
| 240.4 | -0.64 | 3.00 | -0.31 | – 416 – |
| 250.4 | -0.11 | 3.36 | -0.05 | – 459 – |
| 260.4 | 0.26 | 3.65 | 0.71 | 133 497 219 |
| 270.4 | 0.54 | 3.89 | 1.95 | 198 533 378 |
| 280.4 | 0.75 | 4.10 | 0.65 | 243 568 225 |
| 290.4 | 0.92 | 4.30 | 0.96 | 279 603 285 |
| 300.4 | 1.06 | 4.50 | 1.13 | 309 637 320 |
| 310.4 | 1.18 | 4.69 | 1.26 | 337 672 348 |
| 320.4 | 1.27 | 4.89 | 1.36 | 361 709 374 |
| 330.4 | 1.36 | 5.11 | 1.45 | 385 747 397 |
| 340.4 | 1.43 | 5.34 | 1.52 | 407 787 420 |
| 350.4 | 1.49 | 5.60 | 1.58 | 428 829 441 |
| 360.4 | 1.54 | 5.90 | 1.64 | 448 875 461 |
| 370.4 | 1.59 | 6.25 | 1.69 | 467 926 481 |
| 380.4 | 1.63 | 6.68 | 1.74 | 486 983 501 |
| 390.4 | 1.67 | 7.21 | 1.78 | 505 1048 520 |
| 400.4 | 1.71 | 7.91 | 1.81 | 523 1126 539 |
| 410.4 | 1.74 | 8.86 | 1.85 | 541 1222 558 |
| 420.4 | 1.76 | 10.25 | 1.89 | 558 1346 577 |
| 430.4 | 1.79 | 12.48 | 1.92 | 576 1521 596 |
| 440.4 | 1.81 | 16.69 | 1.96 | 593 1799 616 |
| 450.4 | 1.83 | 27.66 | 2.00 | 610 2369 637 |
| 460.4 | 1.85 | 129.18 | 2.06 | 627 5233 661 |
| 470.4 | 1.87 | -37.05 | 2.23 | 644 – 702 |
| 480.4 | 1.89 | -14.14 | 0.64 | 660 – 385 |
| 490.4 | 1.90 | -6.98 | 1.80 | 677 – 658 |
| 500.4 | 1.92 | -5.07 | 1.91 | 693 – 691 |
| 510.4 | 1.93 | -3.31 | 1.94 | 709 – 712 |
| 520.4 | 1.94 | -2.17 | 1.98 | 726 – 732 |
| 530.4 | 1.96 | -1.38 | 2.00 | 742 – 750 |
| 540.4 | 1.97 | -0.79 | 2.02 | 758 – 768 |
| 550.4 | 1.98 | -0.33 | 2.04 | 774 – 785 |
| 560.4 | 1.99 | 0.03 | 2.05 | 790 103 802 |
| 570.4 | 1.99 | 0.33 | 2.06 | 806 327 819 |
| 580.4 | 2.00 | 0.58 | 2.07 | 821 440 836 |
| 590.4 | 2.01 | 0.78 | 2.08 | 837 522 852 |
| 600.4 | 2.02 | 0.96 | 2.09 | 853 588 869 |
| 610.4 | 2.03 | 1.11 | 2.10 | 869 644 885 |
| 620.4 | 2.03 | 1.25 | 2.11 | 884 693 902 |
| 630.4 | 2.04 | 1.37 | 2.12 | 900 737 918 |
| 640.4 | 2.04 | 1.47 | 2.13 | 916 777 934 |
| 650.4 | 2.05 | 1.57 | 2.13 | 931 814 950 |
| 660.4 | 2.06 | 1.65 | 2.14 | 947 848 966 |
| 670.4 | 2.06 | 1.73 | 2.15 | 962 881 982 |
| 680.4 | 2.07 | 1.80 | 2.15 | 978 912 998 |
| 690.4 | 2.07 | 1.86 | 2.16 | 993 941 1014 |

Where some of the whole tensor's principal values are negative and others positive the crystal is hyperbolic, and guides light on cones. These are the ranges over which the number of negative values stays the same, leaving out those narrower than 3 cm⁻¹:

| From (cm⁻¹) | To (cm⁻¹) | Signs |
| --- | --- | --- |
| 113 | 116 | one principal value negative |
| 155 | 164 | one principal value negative |
| 164 | 170 | two negative |
| 170 | 174 | one principal value negative |
| 174 | 187 | two negative |
| 187 | 199 | one principal value negative |
| 200 | 211 | all three negative |
| 211 | 215 | two negative |
| 216 | 227 | two negative |
| 228 | 237 | one principal value negative |
| 237 | 242 | two negative |
| 242 | 248 | one principal value negative |
| 463 | 479 | one principal value negative |
| 480 | 491 | one principal value negative |
| 491 | 559 | one principal value negative |

A flat face binds a surface polariton near where ε rises through −1, and a small sphere resonates where it rises through −2. Taking each axis as if it were isotropic, and leaving out crossings that lie within 1 cm⁻¹ of a mode with strength along that axis:

| Axis | ε = −1 (cm⁻¹) | ε = −2 (cm⁻¹) |
| --- | --- | --- |
| x | 186, 235 | 185, 226 |
| y | 98, 116, 168, 209, 536 | 98, 116, 167, 207, 522 |
| z | 70, 101, 214, 239, 274 | 70, 101, 205, 238 |

With a break of under 0.5 cm⁻¹ taken as none, the widest band in which ε is under −1 is 199.8–235.4 cm⁻¹ along x, 462.8–536.5 cm⁻¹ along y and 164.4–214.4 cm⁻¹ along z. Such a band can end within 1 cm⁻¹ of a mode, and so at a crossing that the table leaves out.

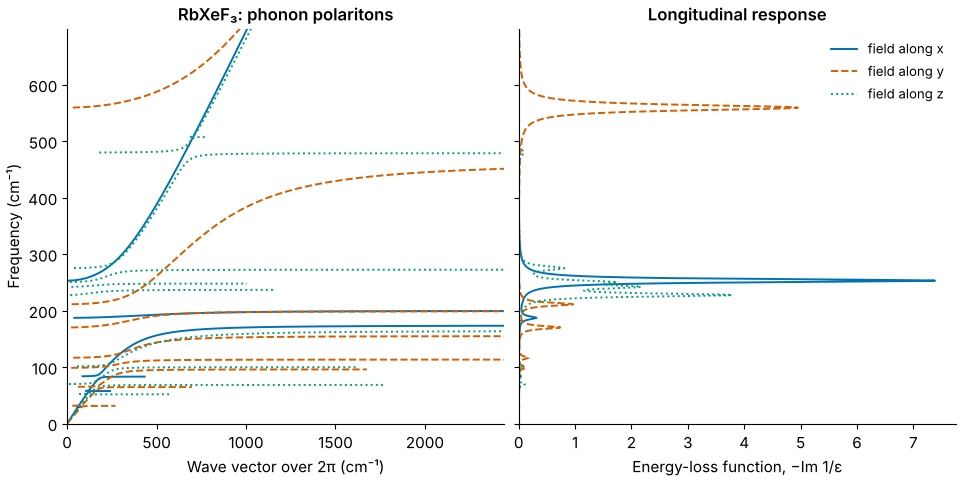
Left: the dispersion of light in polymorph S2 of RbXeF3, without damping, for a field along each Cartesian axis. No wave travels where a curve is missing. Right: the energy-loss function with the assumed widths, which peaks at the longitudinal frequencies.

The widest ranges over which it is hyperbolic without a break, on a grid with steps of 0.12 cm⁻¹, are 491–559, 155–200 and 211–253 cm⁻¹.
